# Molecular dynamics: survival, melting and thermal motion: Zn3Ga8Co, polymorph F2

Zn3Ga8Co is treated as an alloy, with no charges.

Classical molecular dynamics in a learned interatomic potential, by velocity Verlet with stochastic rescaling of the velocities and of the cell, which sample the constant-temperature, constant-pressure ensemble. It asks whether the structure survives heat, where it melts, and how its atoms move. The nuclei are classical, which overstates the heat capacity and the expansion of light or stiffly bound atoms near room temperature, and understates their motion. The potential has no explicit electrons. The runs last tens of picoseconds in small boxes, so surviving them shows that nothing happens quickly, and says nothing of slow decomposition.

Polymorph F2 has several orderings. Only F2-183 was run, and it stands for orderings that have 85% of the weight at 300 K. No run is long enough for the orderings to come to equilibrium, so each keeps the one that it began with unless atoms are seen to move.

## The box

Relaxed again in the learned potential, the cell has 48 atoms, with a = 6.463, b = 10.908 and c = 12.218 Å, α = 69.9°, β = 84.4° and γ = 87.9°. Its volume is 16.776 Å³ per atom, 2.7% more than in r²SCAN+rVV10. This is the smallest cell with its shortest edges, and all directions below refer to it.

| Atom | Element | x | y | z |
| --- | --- | --- | --- | --- |
| 1 | Co | 0.8981 | 0.6831 | 0.8427 |
| 2 | Co | 0.1083 | 0.3102 | 0.1550 |
| 3 | Zn | 0.0988 | 0.2487 | 0.3811 |
| 4 | Ga | 0.0580 | 0.0712 | 0.2513 |
| 5 | Zn | 0.1707 | 0.8816 | 0.4422 |
| 6 | Ga | 0.9078 | 0.7607 | 0.6222 |
| 7 | Ga | 0.8355 | 0.1074 | 0.5568 |
| 8 | Zn | 0.9535 | 0.9310 | 0.7517 |
| 9 | Ga | 0.7667 | 0.9643 | 0.4286 |
| 10 | Zn | 0.7526 | 0.3594 | 0.2403 |
| 11 | Ga | 0.5170 | 0.1991 | 0.4393 |
| 12 | Ga | 0.3780 | 0.0125 | 0.7535 |
| 13 | Ga | 0.2477 | 0.6350 | 0.7626 |
| 14 | Ga | 0.4787 | 0.8075 | 0.5660 |
| 15 | Ga | 0.5789 | 0.8052 | 0.7698 |
| 16 | Ga | 0.2311 | 0.0317 | 0.5585 |
| 17 | Ga | 0.5677 | 0.5530 | 0.9027 |
| 18 | Ga | 0.8067 | 0.2209 | 0.1021 |
| 19 | Ga | 0.4315 | 0.4461 | 0.1044 |
| 20 | Ga | 0.4980 | 0.9977 | 0.9994 |
| 21 | Ga | 0.1872 | 0.7790 | 0.9000 |
| 22 | Ga | 0.7555 | 0.7521 | 0.9981 |
| 23 | Zn | 0.6020 | 0.9914 | 0.2341 |
| 24 | Ga | 0.4288 | 0.1985 | 0.2349 |
| 25 | Co | 0.4105 | 0.1809 | 0.8423 |
| 26 | Co | 0.5892 | 0.8120 | 0.1518 |
| 27 | Zn | 0.5992 | 0.7378 | 0.3726 |
| 28 | Ga | 0.5584 | 0.5719 | 0.2446 |
| 29 | Zn | 0.6945 | 0.4115 | 0.4368 |
| 30 | Ga | 0.4048 | 0.2855 | 0.6275 |
| 31 | Zn | 0.3138 | 0.5900 | 0.5631 |
| 32 | Zn | 0.4443 | 0.4292 | 0.7639 |
| 33 | Zn | 0.2846 | 0.4565 | 0.4266 |
| 34 | Ga | 0.2460 | 0.8584 | 0.2364 |
| 35 | Ga | 0.0331 | 0.6635 | 0.4231 |
| 36 | Ga | 0.8745 | 0.5015 | 0.7652 |
| 37 | Ga | 0.7607 | 0.1381 | 0.7633 |
| 38 | Ga | 0.9784 | 0.3319 | 0.5754 |
| 39 | Zn | 0.0765 | 0.2985 | 0.7828 |
| 40 | Ga | 0.7122 | 0.5496 | 0.5697 |
| 41 | Ga | 0.0761 | 0.0491 | 0.9020 |
| 42 | Ga | 0.3023 | 0.7186 | 0.0937 |
| 43 | Ga | 0.9171 | 0.9499 | 0.1023 |
| 44 | Ga | 0.9960 | 0.4969 | 0.0026 |
| 45 | Ga | 0.6922 | 0.2742 | 0.9076 |
| 46 | Ga | 0.2506 | 0.2538 | 0.9933 |
| 47 | Ga | 0.1040 | 0.4907 | 0.2383 |
| 48 | Zn | 0.9220 | 0.7027 | 0.2180 |

It was repeated 2×2×2 times, which gives 384 atoms and a box 12.9 Å wide at its narrowest. The time step was 3 fs, set by the lightest atom.

## Heating until it flows

Three independent runs began at 100 K and were heated at 20 K/ps at zero pressure, with the cell free to change size and shape. The first run's table has every element. Each row is a mean over 2 ps. An element's order is the projection of its 20 strongest Bragg amplitudes on those of the crystal at rest, Re Σ F(hkl) F₀(hkl)* / Σ |F₀(hkl)|². Vibration lowers it gently, and melting takes it to 0. Its move is the mean squared shift, in Å², of its atoms' mean positions since two rows before. The order counts as lost from where its mean over the atoms stays under 0.25, which sliding layers or turning groups can bring about too. The box flows from where every element's move stays over 1.5 Å².

| T (K) | Enthalpy (meV/atom) | V (Å³/atom) | Co order | Zn order | Ga order | Mean order | Co move | Zn move | Ga move |
| --- | --- | --- | --- | --- | --- | --- | --- | --- | --- |
| 120 | 0.0 | 16.868 | 1.00 | 0.93 | 0.97 | 0.96 | 0.00 | 0.00 | 0.00 |
| 160 | 10.2 | 16.895 | 0.99 | 0.89 | 0.95 | 0.94 | 0.00 | 0.06 | 0.02 |
| 199 | 22.0 | 16.913 | 0.99 | 0.89 | 0.94 | 0.93 | 0.00 | 0.05 | 0.02 |
| 239 | 32.2 | 16.936 | 0.99 | 0.84 | 0.93 | 0.91 | 0.00 | 0.07 | 0.03 |
| 279 | 41.6 | 16.980 | 0.99 | 0.78 | 0.92 | 0.89 | 0.00 | 0.10 | 0.04 |
| 319 | 53.3 | 17.073 | 0.99 | 0.74 | 0.90 | 0.87 | 0.00 | 0.07 | 0.03 |
| 358 | 62.5 | 17.096 | 0.98 | 0.69 | 0.87 | 0.83 | 0.00 | 0.07 | 0.04 |
| 398 | 74.9 | 17.098 | 0.99 | 0.70 | 0.87 | 0.84 | 0.00 | 0.03 | 0.02 |
| 438 | 90.6 | 17.218 | 0.98 | 0.68 | 0.85 | 0.82 | 0.00 | 0.05 | 0.03 |
| 478 | 95.8 | 17.234 | 0.98 | 0.64 | 0.82 | 0.79 | 0.00 | 0.06 | 0.02 |
| 518 | 108.4 | 17.238 | 0.98 | 0.68 | 0.83 | 0.80 | 0.01 | 0.07 | 0.04 |
| 557 | 120.6 | 17.348 | 0.98 | 0.64 | 0.78 | 0.77 | 0.01 | 0.10 | 0.07 |
| 597 | 135.1 | 17.415 | 0.98 | 0.62 | 0.74 | 0.73 | 0.01 | 0.20 | 0.18 |
| 637 | 147.9 | 17.518 | 0.97 | 0.63 | 0.75 | 0.74 | 0.01 | 0.16 | 0.21 |
| 677 | 163.8 | 17.564 | 0.97 | 0.59 | 0.68 | 0.68 | 0.01 | 0.28 | 0.19 |
| 716 | 179.4 | 17.593 | 0.96 | 0.57 | 0.63 | 0.64 | 0.01 | 0.61 | 0.41 |
| 756 | 202.4 | 17.678 | 0.94 | 0.45 | 0.51 | 0.53 | 0.05 | 1.69 | 0.91 |
| 796 | 222.7 | 17.860 | 0.94 | 0.40 | 0.43 | 0.47 | 0.04 | 2.56 | 1.61 |
| 836 | 233.2 | 17.875 | 0.93 | 0.36 | 0.38 | 0.42 | 0.08 | 3.15 | 2.04 |
| 876 | 259.6 | 18.055 | 0.88 | 0.25 | 0.28 | 0.33 | 0.10 | 2.67 | 2.99 |
| 915 | 289.5 | 18.153 | 0.74 | 0.17 | 0.18 | 0.22 | 0.42 | 5.21 | 4.61 |
| 955 | 297.0 | 18.229 | 0.53 | 0.05 | 0.09 | 0.12 | 1.23 | 7.42 | 6.19 |
| 995 | 327.5 | 18.493 | 0.21 | 0.04 | 0.00 | 0.03 | 3.01 | 9.63 | 8.65 |
| 1035 | 340.9 | 18.681 | 0.07 | 0.00 | -0.01 | 0.00 | 4.43 | 12.43 | 10.69 |
| 1074 | 351.2 | 18.744 | 0.10 | 0.01 | -0.01 | 0.00 | 4.40 | 12.35 | 10.78 |
| 1114 | 358.1 | 18.779 | 0.04 | 0.01 | 0.01 | 0.01 | 4.98 | 11.07 | 11.72 |
| 1154 | 369.3 | 18.746 | 0.01 | -0.01 | 0.00 | 0.00 | 5.41 | 14.76 | 13.25 |

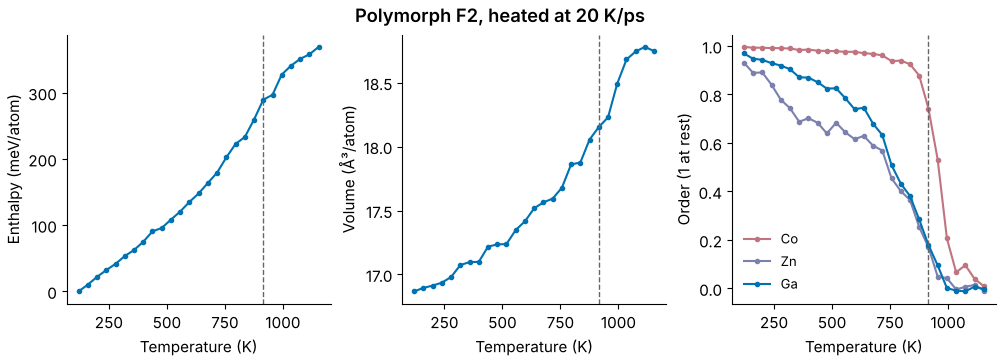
The enthalpy (from the first point), volume and each element's order as polymorph F2 is heated at 20 K/ps in the learned potential. The dashed line, at 915 K, is where the order's mean over the atoms falls under 0.25 for good.

Heated at 20 K/ps, the crystal lost its order at about 915 K, and all its atoms flowed from about 995 K. A perfect crystal with no surface superheats at this rate, so it would melt below where it flowed.



## The crystal beside its own melt

A second copy of the box was melted, and cooled to 680 K. That melt and the crystal were each followed there for 8 ps at zero pressure. The enthalpy is from the crystal at rest. Errors are from five blocks, and are doubled, since blocks so short are correlated.

|  | Enthalpy (meV/atom) | V (Å³/atom) |
| --- | --- | --- |
| Crystal | 203.7 ± 5.9 | 17.596 ± 0.014 |
| Melt | 251.2 ± 2.7 | 17.762 ± 0.060 |

So the heat of melting at that temperature is 251.2 − 203.7 = 47 ± 6 meV per atom, and the volume changes by 17.762/17.596 − 1 = 1%. A melt that is thick at that temperature may not have had time to settle, which those errors leave out.

A surface takes away the barrier to melting, so such a melt was stacked on a slab of the crystal 46.7 Å thick, cut across the c axis where that leaves the least dipole. That gave 1152 atoms, 71.5 Å long, with two interfaces of 289 Å². Copies settled for 4 ps at each temperature and then ran for 40 ps at zero pressure. Melting takes up heat and freezing gives it out, so the enthalpy shows which side grows. The table has it in meV per atom, from the mean of each run's first three values.

| Time (ps) | 560 K | 630 K | 700 K | 770 K | 840 K | 910 K |
| --- | --- | --- | --- | --- | --- | --- |
| 1 | -0.3 | 0.3 | -1.0 | -0.9 | -3.7 | -4.6 |
| 3 | -1.1 | -0.4 | 0.8 | 1.8 | 1.7 | 0.8 |
| 5 | 1.4 | 0.1 | 0.2 | -0.9 | 1.9 | 3.8 |
| 7 | 0.8 | 6.5 | 1.9 | 2.8 | 4.1 | 4.0 |
| 9 | -0.8 | 5.6 | 8.3 | -0.6 | 5.2 | 3.2 |
| 11 | -0.7 | 3.3 | 10.5 | 1.5 | 6.6 | 0.6 |
| 13 | -4.2 | 3.4 | 11.4 | -0.6 | 7.8 | 9.4 |
| 15 | -4.7 | 7.3 | 10.3 | 3.3 | 13.5 | 10.2 |
| 17 | -5.9 | 5.1 | 7.2 | 12.4 | 12.2 | 8.4 |
| 19 | -4.0 | 3.8 | 7.6 | 11.2 | 12.5 | 12.1 |
| 21 | -1.8 | 6.1 | 9.1 | 12.0 | 14.6 | 9.7 |
| 23 | -2.1 | 3.8 | 5.4 | 11.2 | 14.4 | 9.7 |
| 25 | -3.7 | 3.0 | 7.2 | 16.4 | 11.0 | 13.6 |
| 27 | -4.3 | 5.9 | 6.2 | 21.5 | 16.9 | 7.2 |
| 29 | -4.2 | 7.1 | 6.9 | 13.9 | 16.2 | 10.6 |
| 31 | -3.4 | 5.3 | 10.8 | 16.3 | 12.7 | 5.1 |
| 33 | -6.4 | 6.8 | 9.9 | 10.3 | 13.7 | 10.8 |
| 35 | -5.2 | 7.7 | 8.9 | 13.7 | 9.0 | 13.2 |
| 37 | -1.9 | 9.9 | 8.3 | 17.0 | 11.1 | 14.7 |
| 39 | -3.0 | 7.7 | 4.9 | 17.0 | 12.5 | 6.1 |

The mean of the last three values, over the heat of melting of 47 meV per atom, is the run's rise, which is about the share of the box that melted between those times. It misses what melted sooner, so it can be small in a hot run whose slab has gone. Its error is from the scatter between successive values, taken 1.6 times since they are correlated. The table also gives the share of each element's atoms in the slab that ended within 1.5 Å of where they began, and the share of the melt's atoms within 0.7 Å of the crystal's lattice, carried on beyond its faces, at the start and at the end. A run melts if its rise is over 6% and over twice its error. If instead no element kept 30% of its places, its slab counts as gone, by melting while it settled, provided that a colder run melted. Otherwise it has only left its places, as sliding would do too. It grows if half the melt ends on the lattice, or if the enthalpy fell by 6% and the share on the lattice rose by 10 points, since a cold melt also gives out heat by relaxing.

| T (K) | Rise (%) | Co kept (%) | Zn kept (%) | Ga kept (%) | Melt on the lattice (%) | Verdict |
| --- | --- | --- | --- | --- | --- | --- |
| 560 | -7 ± 3 | 100 | 72 | 85 | 7 to 8 | steady |
| 630 | 18 ± 5 | 100 | 48 | 59 | 5 to 7 | melts |
| 700 | 15 ± 5 | 100 | 15 | 29 | 5 to 5 | melts |
| 770 | 33 ± 8 | 30 | 2 | 2 | 6 to 4 | melts |
| 840 | 23 ± 6 | 5 | 0 | 1 | 5 to 4 | melts |
| 910 | 24 ± 8 | 3 | 1 | 1 | 3 to 4 | melts |

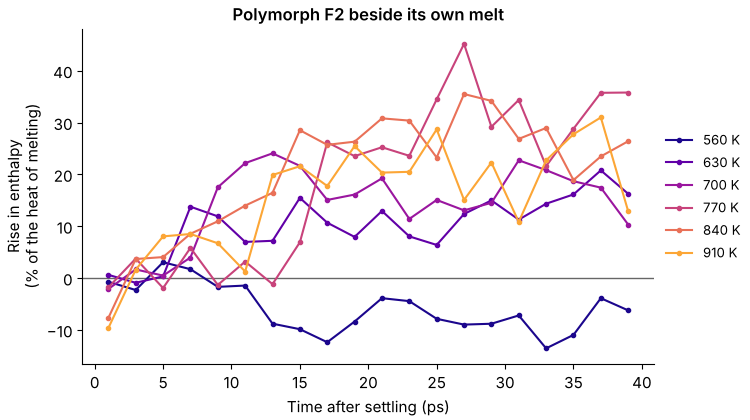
The enthalpy of a box of polymorph F2 and its melt against time, at 6 temperatures, from each run's start and as a share of the heat of melting. A rising line is melting, and a falling one is growth or a relaxing melt. A level line is a slab that neither melts nor grows, or one that has already gone.

Beside its own melt it melted from 630 K, and at 560 K did not clearly melt in 40 ps. It was never seen to grow, so the melting point may be well below 630 K, and below runs in which the slab stood. A complex crystal grows far more slowly than it melts, and a slab this thin can melt a little below the bulk. This is melting to a liquid of the same composition, and a real sample may first split into other compounds, which takes longer than any of these runs.

## Runs at fixed temperatures

Independent runs began from the crystal at rest. Each settled for 10 ps and was measured for 20 ps at zero pressure, and then ran for 20 ps in its mean cell with a weak thermostat, so that the vibrations are undisturbed. The temperatures were chosen from the runs above. The enthalpy is measured from the crystal at rest, and errors are from five blocks.

| T set (K) | T found (K) | Enthalpy (meV/atom) | V (Å³/atom) | a (Å) | b (Å) | c (Å) | α (°) | β (°) | γ (°) |
| --- | --- | --- | --- | --- | --- | --- | --- | --- | --- |
| 300 | 297 | 79.1 ± 0.5 | 17.020 ± 0.006 | 6.451 ± 0.004 | 10.938 ± 0.006 | 12.326 ± 0.009 | 70.53 ± 0.08 | 85.13 ± 0.04 | 88.30 ± 0.06 |
| 375 | 374 | 101.0 ± 0.3 | 17.125 ± 0.007 | 6.473 ± 0.008 | 10.964 ± 0.010 | 12.349 ± 0.007 | 70.31 ± 0.09 | 85.09 ± 0.11 | 88.10 ± 0.10 |
| 450 | 449 | 122.8 ± 1.2 | 17.228 ± 0.009 | 6.486 ± 0.007 | 11.001 ± 0.009 | 12.365 ± 0.008 | 70.26 ± 0.09 | 84.84 ± 0.25 | 88.08 ± 0.13 |
| 500 | 499 | 138.0 ± 1.0 | 17.312 ± 0.007 | 6.505 ± 0.004 | 10.983 ± 0.009 | 12.420 ± 0.012 | 70.18 ± 0.13 | 84.60 ± 0.06 | 88.05 ± 0.08 |
| 575 | 577 | 167.3 ± 1.3 | 17.440 ± 0.008 | 6.528 ± 0.014 | 11.042 ± 0.016 | 12.414 ± 0.026 | 70.11 ± 0.13 | 84.32 ± 0.09 | 87.49 ± 0.13 |

A run that is still changing shows a drift. These are successive tenths of each measured stretch, as the enthalpy in meV per atom and V in Å³ per atom.

| Tenth | 300 K | 375 K | 450 K | 500 K | 575 K |
| --- | --- | --- | --- | --- | --- |
| 1 | 80.0, 16.998 | 100.5, 17.135 | 120.7, 17.190 | 133.4, 17.286 | 162.5, 17.470 |
| 2 | 78.3, 17.010 | 99.5, 17.128 | 118.3, 17.198 | 136.3, 17.283 | 163.0, 17.414 |
| 3 | 78.0, 17.036 | 101.5, 17.120 | 124.3, 17.244 | 134.3, 17.281 | 165.2, 17.428 |
| 4 | 79.6, 17.027 | 100.7, 17.124 | 123.6, 17.235 | 141.9, 17.370 | 170.0, 17.415 |
| 5 | 78.6, 17.030 | 102.4, 17.134 | 122.8, 17.249 | 138.6, 17.277 | 169.4, 17.442 |
| 6 | 80.3, 17.024 | 101.0, 17.073 | 120.6, 17.242 | 137.2, 17.340 | 170.1, 17.441 |
| 7 | 75.4, 16.991 | 103.0, 17.157 | 121.9, 17.223 | 137.9, 17.336 | 164.4, 17.406 |
| 8 | 79.3, 17.027 | 100.1, 17.136 | 123.0, 17.248 | 137.9, 17.311 | 168.7, 17.449 |
| 9 | 78.1, 17.054 | 101.8, 17.151 | 127.0, 17.234 | 141.7, 17.332 | 169.3, 17.461 |
| 10 | 83.3, 17.009 | 100.0, 17.095 | 126.2, 17.213 | 141.2, 17.299 | 170.0, 17.470 |

Straight lines were put through the runs at 300, 375, 450 and 500 K. They take the two coldest runs, and further ones for as long as the framework stands, no element diffuses and the relaxed frame stays within 3 meV per atom of the coldest's (below). A line's slope is Σ (T − T̄) y / Σ (T − T̄)², where T is the temperature found and Σ (T − T̄)² = 23397 K². With y = ln V, the volume's expansion is 1.946/23397 = 83 ± 3 × 10⁻⁶/K. The same for a, b and c gives 39 ± 5, 24 ± 9 and 34 ± 9 × 10⁻⁶/K. With y the enthalpy in meV, the heat capacity is 6816/23397 = 0.2913 meV/K per atom, or 3.38 ± 0.06 k. The errors are from the blocks' errors, or from the points' scatter about the line where that is larger. These are means over that range with classical nuclei, and a classical harmonic crystal has exactly 3 k.

## Whether it survives

The last frame of each run was relaxed at 0 K, cell and all. A crystal that only vibrated returns to its starting energy, one that gathered defects ends above it, and an end below it is a lower structure or distortion that this box can hold. The framework counts as standing if the order's mean over the atoms is over 0.2 and some element's is over 0.3.

| T (K) | Co order | Zn order | Ga order | Mean order | Relaxed energy (meV/atom) | Relaxed V (Å³/atom) | Atoms off their sites |
| --- | --- | --- | --- | --- | --- | --- | --- |
| 300 | 0.98 | 0.70 | 0.88 | 0.84 | 0.0 | 16.708 | 24 Zn, 15 Ga |
| 375 | 0.98 | 0.71 | 0.86 | 0.83 | 0.2 | 16.719 | 18 Zn, 12 Ga |
| 450 | 0.98 | 0.67 | 0.83 | 0.80 | 0.6 | 16.715 | 23 Zn, 4 Ga |
| 500 | 0.98 | 0.67 | 0.81 | 0.79 | 0.9 | 16.716 | 24 Zn, 10 Ga |
| 575 | 0.97 | 0.60 | 0.70 | 0.70 | 5.5 | 16.737 | 32 Zn, 35 Ga |

The framework stood for 50 ps at 300, 375, 450, 500 and 575 K. That from 575 K ended 5.5 meV per atom above the starting structure, with 67 atoms more than 0.7 Å from any starting site of their element, and 450 and 500 K gave a higher state too. That from 375 K ended level with the starting structure, with 30 atoms more than 0.7 Å from any starting site of their element, and 300 K gave such a state too. Zn changed place at 575 K without travelling far, whether by hops, by groups that turn or by a part that slid. Ga diffused through the standing framework at 575 K, with D = 1.4 × 10⁻⁶ cm²/s at 575 K.

## Thermal motion

The atoms' paths were followed over the last 40 ps of each run.

The mean squared displacement of Co, in Å²:

| Time (ps) | 300 K | 375 K | 450 K | 500 K | 575 K |
| --- | --- | --- | --- | --- | --- |
| 0.05 | 0.022 | 0.028 | 0.034 | 0.039 | 0.045 |
| 0.10 | 0.030 | 0.039 | 0.050 | 0.058 | 0.071 |
| 0.15 | 0.027 | 0.034 | 0.044 | 0.051 | 0.065 |
| 0.26 | 0.030 | 0.039 | 0.049 | 0.058 | 0.072 |
| 0.46 | 0.036 | 0.047 | 0.059 | 0.071 | 0.091 |
| 0.77 | 0.035 | 0.047 | 0.057 | 0.069 | 0.090 |
| 1.33 | 0.033 | 0.044 | 0.054 | 0.066 | 0.088 |
| 2.29 | 0.035 | 0.049 | 0.058 | 0.069 | 0.089 |
| 3.98 | 0.036 | 0.048 | 0.059 | 0.072 | 0.092 |
| 6.02 | 0.039 | 0.045 | 0.059 | 0.066 | 0.093 |
| 8.01 | 0.036 | 0.048 | 0.058 | 0.068 | 0.094 |
| 10.00 | 0.037 | 0.050 | 0.058 | 0.070 | 0.090 |
| 11.98 | 0.035 | 0.046 | 0.055 | 0.072 | 0.089 |
| 13.97 | 0.036 | 0.050 | 0.060 | 0.064 | 0.094 |
| 16.01 | 0.034 | 0.049 | 0.056 | 0.067 | 0.085 |

The mean squared displacement of Zn, in Å²:

| Time (ps) | 300 K | 375 K | 450 K | 500 K | 575 K |
| --- | --- | --- | --- | --- | --- |
| 0.05 | 0.026 | 0.032 | 0.039 | 0.044 | 0.050 |
| 0.10 | 0.075 | 0.093 | 0.114 | 0.129 | 0.147 |
| 0.15 | 0.114 | 0.143 | 0.176 | 0.200 | 0.230 |
| 0.26 | 0.171 | 0.216 | 0.269 | 0.306 | 0.359 |
| 0.46 | 0.209 | 0.273 | 0.352 | 0.402 | 0.508 |
| 0.77 | 0.195 | 0.261 | 0.356 | 0.411 | 0.585 |
| 1.33 | 0.196 | 0.266 | 0.359 | 0.429 | 0.683 |
| 2.29 | 0.200 | 0.285 | 0.388 | 0.454 | 0.856 |
| 3.98 | 0.209 | 0.292 | 0.416 | 0.474 | 1.115 |
| 6.02 | 0.206 | 0.300 | 0.457 | 0.469 | 1.381 |
| 8.01 | 0.203 | 0.305 | 0.462 | 0.480 | 1.625 |
| 10.00 | 0.218 | 0.288 | 0.480 | 0.483 | 1.813 |
| 11.98 | 0.213 | 0.306 | 0.488 | 0.490 | 2.014 |
| 13.97 | 0.200 | 0.294 | 0.510 | 0.479 | 2.233 |
| 16.01 | 0.202 | 0.297 | 0.481 | 0.493 | 2.494 |

The mean squared displacement of Ga, in Å²:

| Time (ps) | 300 K | 375 K | 450 K | 500 K | 575 K |
| --- | --- | --- | --- | --- | --- |
| 0.05 | 0.024 | 0.030 | 0.037 | 0.041 | 0.047 |
| 0.10 | 0.068 | 0.085 | 0.105 | 0.117 | 0.136 |
| 0.15 | 0.102 | 0.129 | 0.160 | 0.179 | 0.211 |
| 0.26 | 0.144 | 0.185 | 0.232 | 0.261 | 0.318 |
| 0.46 | 0.166 | 0.218 | 0.282 | 0.322 | 0.426 |
| 0.77 | 0.150 | 0.205 | 0.267 | 0.313 | 0.467 |
| 1.33 | 0.152 | 0.203 | 0.264 | 0.306 | 0.519 |
| 2.29 | 0.156 | 0.218 | 0.284 | 0.327 | 0.629 |
| 3.98 | 0.162 | 0.222 | 0.290 | 0.340 | 0.785 |
| 6.02 | 0.162 | 0.223 | 0.304 | 0.342 | 0.967 |
| 8.01 | 0.162 | 0.221 | 0.310 | 0.350 | 1.147 |
| 10.00 | 0.166 | 0.221 | 0.301 | 0.361 | 1.292 |
| 11.98 | 0.161 | 0.221 | 0.302 | 0.365 | 1.472 |
| 13.97 | 0.156 | 0.216 | 0.324 | 0.363 | 1.595 |
| 16.01 | 0.159 | 0.226 | 0.315 | 0.373 | 1.792 |

U is the variance of an atom's position along one direction, for the atoms that kept to one site, with their mean position over each picosecond within 1 Å of it, and B = 8π²U is the thermal factor that diffraction would measure. Their errors are from the scatter among copies of one site, and from how far the run was off its temperature, and are doubled, since the copies don't move independently. The counts and the furthest move compare an atom's mean position in the last picosecond with that in the first, so they leave out vibration and fast turning. D is a sixth of the slope of the mean squared displacement, between a tenth and four tenths of the run. It is resolved if it's over three times its error, from resampling the atoms, and ten atoms went beyond 2 Å, or if it's over twice its error and five went beyond 6 Å. The element then diffuses if two went beyond 6 Å, and otherwise D is an upper limit. Short of that, it changes place if any atom went beyond 2 Å, and strays if over a quarter of its atoms didn't keep to one site. Otherwise it vibrates, off its site if half its atoms ended over 0.5 Å from any.

| T (K) | Element | Atoms | Kept one site | Median from a site (Å) | U (Å²) | B (Å²) | Over 2 Å | Over 6 Å | Furthest (Å) | D (cm²/s) | Verdict |
| --- | --- | --- | --- | --- | --- | --- | --- | --- | --- | --- | --- |
| 300 | Co | 32 | 32 | 0.05 | 0.0060 ± 0.0002 | 0.47 ± 0.01 | 0 | 0 | 0.1 | not resolved | vibrates |
| 300 | Zn | 96 | 72 | 0.20 | 0.0248 ± 0.0008 | 1.95 ± 0.06 | 0 | 0 | 0.7 | not resolved | vibrates |
| 300 | Ga | 256 | 245 | 0.17 | 0.0234 ± 0.0006 | 1.85 ± 0.05 | 0 | 0 | 1.1 | not resolved | vibrates |
| 375 | Co | 32 | 32 | 0.10 | 0.0080 ± 0.0001 | 0.63 ± 0.01 | 0 | 0 | 0.3 | not resolved | vibrates |
| 375 | Zn | 96 | 72 | 0.21 | 0.0337 ± 0.0008 | 2.66 ± 0.06 | 0 | 0 | 1.9 | not resolved | vibrates |
| 375 | Ga | 256 | 237 | 0.17 | 0.0316 ± 0.0005 | 2.49 ± 0.04 | 1 | 0 | 2.0 | not resolved | changes place |
| 450 | Co | 32 | 32 | 0.05 | 0.0095 ± 0.0001 | 0.75 ± 0.01 | 0 | 0 | 0.1 | not resolved | vibrates |
| 450 | Zn | 96 | 70 | 0.20 | 0.0429 ± 0.0009 | 3.39 ± 0.07 | 4 | 0 | 3.5 | not resolved | changes place |
| 450 | Ga | 256 | 230 | 0.19 | 0.0398 ± 0.0006 | 3.15 ± 0.04 | 4 | 0 | 3.5 | not resolved | changes place |
| 500 | Co | 32 | 32 | 0.05 | 0.0113 ± 0.0001 | 0.89 ± 0.01 | 0 | 0 | 0.2 | not resolved | vibrates |
| 500 | Zn | 96 | 68 | 0.22 | 0.0502 ± 0.0012 | 3.97 ± 0.09 | 3 | 0 | 2.7 | not resolved | changes place |
| 500 | Ga | 256 | 221 | 0.16 | 0.0451 ± 0.0006 | 3.56 ± 0.05 | 7 | 0 | 2.7 | not resolved | changes place |
| 575 | Co | 32 | 32 | 0.09 | 0.0150 ± 0.0004 | 1.18 ± 0.03 | 0 | 0 | 0.2 | not resolved | vibrates |
| 575 | Zn | 96 | 53 | 0.33 | 0.0690 ± 0.0030 | 5.45 ± 0.23 | 28 | 1 | 6.8 | at most 1.86e-6 ± 4.43e-7 | changes place |
| 575 | Ga | 256 | 173 | 0.27 | 0.0577 ± 0.0012 | 4.55 ± 0.09 | 46 | 5 | 8.8 | 1.37e-6 ± 2.46e-7 | diffuses |

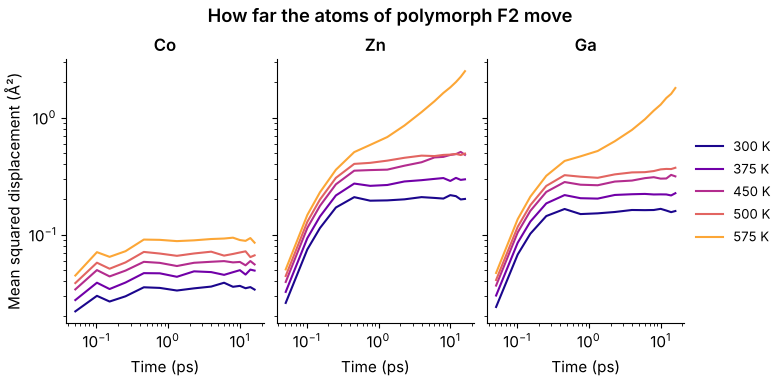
Each element's mean squared displacement against time in polymorph F2, with no defects put in. A level line is bounded motion, such as vibration or a group's turning, and one that keeps rising is hopping, diffusion or the sliding of layers or chains.

## Radial distributions

g(r) is the density of one element's atoms at a distance r from another's, over their mean density. It was gathered in the mean cell in steps of 0.05 Å, and is printed in steps of 0.1 Å from the first that isn't empty.

At 300 K:

| r (Å) | Co–Co | Co–Zn | Co–Ga | Zn–Zn | Zn–Ga | Ga–Ga |
| --- | --- | --- | --- | --- | --- | --- |
| 2.15 | 0 | 0 | 0.01 | 0 | 0 | 0 |
| 2.25 | 0 | 0 | 1.02 | 0 | 0 | 0.01 |
| 2.35 | 0 | 0.56 | 6.20 | 0.06 | 0.11 | 0.24 |
| 2.45 | 0 | 4.22 | 9.06 | 0.69 | 1.08 | 0.69 |
| 2.55 | 0 | 6.76 | 5.39 | 1.87 | 2.99 | 1.29 |
| 2.65 | 0 | 3.76 | 1.52 | 3.23 | 3.92 | 2.18 |
| 2.75 | 0 | 1.13 | 0.29 | 3.26 | 3.47 | 2.26 |
| 2.85 | 0 | 0.12 | 0.05 | 2.41 | 2.56 | 2.00 |
| 2.95 | 0 | 0.01 | 0.01 | 1.89 | 1.80 | 1.87 |
| 3.05 | 0 | 0 | 0.01 | 1.42 | 1.14 | 1.79 |
| 3.15 | 0 | 0 | 0 | 1.09 | 0.81 | 1.49 |
| 3.25 | 0 | 0 | 0 | 0.92 | 0.51 | 1.12 |
| 3.35 | 0 | 0 | 0 | 0.83 | 0.40 | 0.80 |
| 3.45 | 0 | 0 | 0 | 0.70 | 0.36 | 0.68 |
| 3.55 | 0 | 0 | 0 | 0.68 | 0.35 | 0.72 |
| 3.65 | 0 | 0 | 0 | 0.70 | 0.44 | 0.84 |
| 3.75 | 0 | 0 | 0 | 0.73 | 0.52 | 0.93 |
| 3.85 | 0 | 0.01 | 0 | 0.76 | 0.57 | 1.03 |
| 3.95 | 0 | 0.10 | 0.01 | 0.75 | 0.64 | 1.02 |
| 4.05 | 0 | 0.37 | 0.04 | 0.77 | 0.75 | 1.07 |
| 4.15 | 0 | 0.81 | 0.22 | 0.85 | 0.82 | 1.07 |
| 4.25 | 0 | 1.42 | 0.93 | 0.86 | 0.85 | 1.01 |
| 4.35 | 0 | 2.14 | 2.03 | 0.70 | 0.91 | 0.94 |
| 4.45 | 0.02 | 2.88 | 2.89 | 0.70 | 1.09 | 0.98 |
| 4.55 | 0.65 | 2.93 | 3.08 | 0.78 | 1.31 | 1.05 |
| 4.65 | 4.34 | 2.33 | 2.78 | 0.88 | 1.41 | 1.03 |
| 4.75 | 5.47 | 1.90 | 2.67 | 1.18 | 1.36 | 0.92 |
| 4.85 | 3.18 | 1.18 | 2.59 | 1.28 | 1.27 | 0.79 |
| 4.95 | 0.61 | 0.77 | 2.29 | 1.28 | 1.20 | 0.74 |
| 5.05 | 0.14 | 0.40 | 1.76 | 1.12 | 1.17 | 0.75 |
| 5.15 | 0.02 | 0.23 | 1.06 | 0.98 | 1.14 | 0.75 |
| 5.25 | 0 | 0.12 | 0.52 | 0.87 | 1.10 | 0.74 |
| 5.35 | 0 | 0.06 | 0.20 | 0.74 | 1.02 | 0.77 |
| 5.45 | 0 | 0.07 | 0.09 | 0.76 | 1.03 | 0.80 |
| 5.55 | 0 | 0.09 | 0.04 | 0.71 | 1.01 | 0.91 |
| 5.65 | 0 | 0.17 | 0.06 | 0.71 | 0.95 | 0.96 |
| 5.75 | 0 | 0.24 | 0.12 | 0.69 | 0.90 | 1.01 |
| 5.85 | 0 | 0.33 | 0.25 | 0.77 | 0.83 | 1.03 |
| 5.95 | 0.04 | 0.45 | 0.49 | 0.88 | 0.88 | 1.08 |

At 375 K:

| r (Å) | Co–Co | Co–Zn | Co–Ga | Zn–Zn | Zn–Ga | Ga–Ga |
| --- | --- | --- | --- | --- | --- | --- |
| 2.15 | 0 | 0.01 | 0.02 | 0 | 0 | 0 |
| 2.25 | 0 | 0.01 | 1.26 | 0 | 0 | 0.01 |
| 2.35 | 0 | 0.81 | 6.17 | 0.12 | 0.18 | 0.23 |
| 2.45 | 0 | 4.00 | 8.67 | 0.81 | 1.17 | 0.73 |
| 2.55 | 0 | 6.28 | 5.15 | 1.97 | 2.88 | 1.35 |
| 2.65 | 0 | 3.86 | 1.73 | 2.80 | 3.77 | 2.05 |
| 2.75 | 0 | 1.22 | 0.48 | 2.99 | 3.32 | 2.27 |
| 2.85 | 0 | 0.31 | 0.12 | 2.57 | 2.59 | 1.98 |
| 2.95 | 0 | 0.08 | 0.02 | 1.96 | 1.85 | 1.88 |
| 3.05 | 0 | 0.01 | 0 | 1.42 | 1.20 | 1.74 |
| 3.15 | 0 | 0 | 0 | 1.11 | 0.80 | 1.46 |
| 3.25 | 0 | 0 | 0 | 0.96 | 0.54 | 1.12 |
| 3.35 | 0 | 0 | 0 | 0.86 | 0.43 | 0.85 |
| 3.45 | 0 | 0 | 0 | 0.74 | 0.41 | 0.74 |
| 3.55 | 0 | 0 | 0 | 0.69 | 0.40 | 0.74 |
| 3.65 | 0 | 0 | 0 | 0.76 | 0.46 | 0.83 |
| 3.75 | 0 | 0.01 | 0 | 0.70 | 0.50 | 0.94 |
| 3.85 | 0 | 0.03 | 0 | 0.70 | 0.58 | 0.97 |
| 3.95 | 0 | 0.16 | 0.01 | 0.75 | 0.66 | 1.03 |
| 4.05 | 0 | 0.31 | 0.06 | 0.81 | 0.72 | 1.08 |
| 4.15 | 0 | 0.72 | 0.31 | 0.85 | 0.79 | 1.03 |
| 4.25 | 0 | 1.25 | 0.91 | 0.85 | 0.84 | 1.01 |
| 4.35 | 0 | 2.10 | 1.94 | 0.83 | 0.94 | 0.96 |
| 4.45 | 0.08 | 2.81 | 2.67 | 0.76 | 1.10 | 1.00 |
| 4.55 | 1.23 | 2.84 | 3.02 | 0.80 | 1.30 | 1.03 |
| 4.65 | 3.89 | 2.53 | 2.85 | 0.95 | 1.38 | 1.03 |
| 4.75 | 4.97 | 1.84 | 2.73 | 1.14 | 1.34 | 0.94 |
| 4.85 | 3.37 | 1.24 | 2.51 | 1.17 | 1.23 | 0.81 |
| 4.95 | 0.82 | 0.81 | 2.28 | 1.22 | 1.19 | 0.76 |
| 5.05 | 0.15 | 0.48 | 1.76 | 1.11 | 1.18 | 0.74 |
| 5.15 | 0.02 | 0.29 | 1.12 | 0.91 | 1.14 | 0.74 |
| 5.25 | 0 | 0.18 | 0.63 | 0.84 | 1.08 | 0.77 |
| 5.35 | 0 | 0.09 | 0.28 | 0.81 | 1.06 | 0.76 |
| 5.45 | 0 | 0.12 | 0.12 | 0.74 | 1.01 | 0.82 |
| 5.55 | 0 | 0.14 | 0.07 | 0.75 | 1.00 | 0.88 |
| 5.65 | 0 | 0.16 | 0.08 | 0.71 | 0.96 | 0.96 |
| 5.75 | 0 | 0.24 | 0.13 | 0.78 | 0.92 | 1.01 |
| 5.85 | 0.01 | 0.30 | 0.27 | 0.76 | 0.89 | 1.03 |
| 5.95 | 0.11 | 0.41 | 0.42 | 0.92 | 0.88 | 1.09 |

At 450 K:

| r (Å) | Co–Co | Co–Zn | Co–Ga | Zn–Zn | Zn–Ga | Ga–Ga |
| --- | --- | --- | --- | --- | --- | --- |
| 2.15 | 0 | 0 | 0.05 | 0 | 0 | 0 |
| 2.25 | 0 | 0.05 | 1.42 | 0.01 | 0.01 | 0.03 |
| 2.35 | 0 | 0.91 | 5.95 | 0.17 | 0.24 | 0.24 |
| 2.45 | 0 | 4.01 | 8.28 | 0.89 | 1.32 | 0.72 |
| 2.55 | 0 | 5.66 | 5.20 | 2.06 | 2.83 | 1.37 |
| 2.65 | 0 | 3.94 | 1.98 | 2.72 | 3.52 | 1.97 |
| 2.75 | 0 | 1.50 | 0.59 | 2.70 | 3.27 | 2.22 |
| 2.85 | 0 | 0.41 | 0.15 | 2.43 | 2.49 | 2.05 |
| 2.95 | 0 | 0.11 | 0.05 | 1.85 | 1.84 | 1.86 |
| 3.05 | 0 | 0.02 | 0.01 | 1.48 | 1.26 | 1.71 |
| 3.15 | 0 | 0 | 0.01 | 1.11 | 0.86 | 1.45 |
| 3.25 | 0 | 0 | 0 | 0.89 | 0.63 | 1.14 |
| 3.35 | 0 | 0 | 0 | 0.87 | 0.48 | 0.92 |
| 3.45 | 0 | 0 | 0 | 0.76 | 0.43 | 0.78 |
| 3.55 | 0 | 0 | 0 | 0.82 | 0.43 | 0.75 |
| 3.65 | 0 | 0 | 0 | 0.72 | 0.47 | 0.80 |
| 3.75 | 0 | 0.01 | 0 | 0.72 | 0.51 | 0.88 |
| 3.85 | 0 | 0.05 | 0.01 | 0.74 | 0.57 | 0.96 |
| 3.95 | 0 | 0.15 | 0.03 | 0.79 | 0.64 | 1.04 |
| 4.05 | 0 | 0.41 | 0.09 | 0.82 | 0.72 | 1.03 |
| 4.15 | 0 | 0.81 | 0.36 | 0.89 | 0.77 | 1.02 |
| 4.25 | 0 | 1.31 | 0.95 | 0.86 | 0.83 | 0.99 |
| 4.35 | 0.01 | 1.95 | 1.79 | 0.86 | 0.95 | 1.00 |
| 4.45 | 0.18 | 2.50 | 2.52 | 0.84 | 1.10 | 1.02 |
| 4.55 | 1.38 | 2.59 | 2.89 | 0.91 | 1.28 | 1.06 |
| 4.65 | 3.13 | 2.37 | 2.92 | 0.98 | 1.34 | 1.01 |
| 4.75 | 4.84 | 1.87 | 2.72 | 1.13 | 1.32 | 0.93 |
| 4.85 | 3.35 | 1.37 | 2.54 | 1.13 | 1.24 | 0.84 |
| 4.95 | 1.24 | 0.98 | 2.24 | 1.11 | 1.19 | 0.78 |
| 5.05 | 0.31 | 0.61 | 1.72 | 1.05 | 1.14 | 0.74 |
| 5.15 | 0.10 | 0.37 | 1.19 | 0.98 | 1.13 | 0.76 |
| 5.25 | 0 | 0.27 | 0.70 | 0.89 | 1.12 | 0.76 |
| 5.35 | 0 | 0.19 | 0.36 | 0.78 | 1.05 | 0.80 |
| 5.45 | 0 | 0.15 | 0.20 | 0.74 | 1.01 | 0.83 |
| 5.55 | 0 | 0.17 | 0.11 | 0.76 | 1.01 | 0.89 |
| 5.65 | 0 | 0.18 | 0.10 | 0.74 | 0.96 | 0.92 |
| 5.75 | 0.01 | 0.23 | 0.15 | 0.76 | 0.94 | 1.00 |
| 5.85 | 0.01 | 0.30 | 0.26 | 0.83 | 0.90 | 1.03 |
| 5.95 | 0.09 | 0.40 | 0.43 | 0.93 | 0.89 | 1.11 |

At 500 K:

| r (Å) | Co–Co | Co–Zn | Co–Ga | Zn–Zn | Zn–Ga | Ga–Ga |
| --- | --- | --- | --- | --- | --- | --- |
| 2.15 | 0 | 0 | 0.11 | 0 | 0 | 0 |
| 2.25 | 0 | 0.10 | 1.50 | 0.02 | 0.01 | 0.02 |
| 2.35 | 0 | 1.14 | 5.89 | 0.18 | 0.28 | 0.25 |
| 2.45 | 0 | 4.02 | 7.72 | 0.81 | 1.35 | 0.76 |
| 2.55 | 0 | 5.22 | 5.28 | 2.07 | 2.78 | 1.38 |
| 2.65 | 0 | 3.66 | 2.20 | 2.89 | 3.39 | 2.01 |
| 2.75 | 0 | 1.77 | 0.71 | 2.72 | 3.16 | 2.14 |
| 2.85 | 0 | 0.54 | 0.23 | 2.47 | 2.46 | 2.07 |
| 2.95 | 0 | 0.16 | 0.06 | 1.82 | 1.78 | 1.89 |
| 3.05 | 0 | 0.04 | 0.01 | 1.47 | 1.30 | 1.61 |
| 3.15 | 0 | 0.01 | 0.01 | 1.11 | 0.90 | 1.44 |
| 3.25 | 0 | 0 | 0 | 0.98 | 0.69 | 1.15 |
| 3.35 | 0 | 0.01 | 0 | 0.81 | 0.54 | 0.94 |
| 3.45 | 0 | 0 | 0 | 0.71 | 0.47 | 0.78 |
| 3.55 | 0 | 0 | 0 | 0.72 | 0.45 | 0.78 |
| 3.65 | 0 | 0 | 0 | 0.75 | 0.47 | 0.82 |
| 3.75 | 0 | 0.03 | 0 | 0.75 | 0.51 | 0.88 |
| 3.85 | 0 | 0.06 | 0.01 | 0.73 | 0.61 | 0.94 |
| 3.95 | 0 | 0.16 | 0.05 | 0.76 | 0.66 | 0.98 |
| 4.05 | 0 | 0.40 | 0.13 | 0.76 | 0.71 | 1.00 |
| 4.15 | 0 | 0.73 | 0.36 | 0.84 | 0.78 | 1.00 |
| 4.25 | 0 | 1.30 | 0.98 | 0.89 | 0.83 | 0.99 |
| 4.35 | 0.03 | 1.84 | 1.72 | 0.88 | 0.96 | 0.99 |
| 4.45 | 0.19 | 2.50 | 2.59 | 0.91 | 1.12 | 1.02 |
| 4.55 | 1.11 | 2.42 | 2.80 | 0.91 | 1.26 | 1.07 |
| 4.65 | 3.32 | 2.36 | 2.83 | 1.00 | 1.32 | 1.06 |
| 4.75 | 4.51 | 1.90 | 2.72 | 1.09 | 1.30 | 0.95 |
| 4.85 | 3.35 | 1.35 | 2.53 | 1.07 | 1.23 | 0.84 |
| 4.95 | 1.42 | 1.01 | 2.15 | 1.12 | 1.17 | 0.78 |
| 5.05 | 0.48 | 0.72 | 1.73 | 1.01 | 1.12 | 0.78 |
| 5.15 | 0.11 | 0.46 | 1.21 | 1.00 | 1.13 | 0.77 |
| 5.25 | 0.02 | 0.30 | 0.77 | 0.88 | 1.08 | 0.77 |
| 5.35 | 0.01 | 0.22 | 0.44 | 0.83 | 1.05 | 0.79 |
| 5.45 | 0 | 0.20 | 0.24 | 0.79 | 1.03 | 0.84 |
| 5.55 | 0 | 0.18 | 0.15 | 0.82 | 0.99 | 0.89 |
| 5.65 | 0 | 0.21 | 0.14 | 0.75 | 0.96 | 0.92 |
| 5.75 | 0 | 0.25 | 0.17 | 0.80 | 0.95 | 1.00 |
| 5.85 | 0.04 | 0.28 | 0.26 | 0.83 | 0.93 | 1.04 |
| 5.95 | 0.11 | 0.37 | 0.40 | 0.94 | 0.91 | 1.10 |

At 575 K:

| r (Å) | Co–Co | Co–Zn | Co–Ga | Zn–Zn | Zn–Ga | Ga–Ga |
| --- | --- | --- | --- | --- | --- | --- |
| 2.15 | 0 | 0 | 0.13 | 0 | 0 | 0 |
| 2.25 | 0 | 0.16 | 1.82 | 0.02 | 0.02 | 0.02 |
| 2.35 | 0 | 1.22 | 5.70 | 0.30 | 0.36 | 0.20 |
| 2.45 | 0 | 3.80 | 7.28 | 1.14 | 1.34 | 0.74 |
| 2.55 | 0 | 4.68 | 5.04 | 2.17 | 2.60 | 1.43 |
| 2.65 | 0 | 3.79 | 2.36 | 2.89 | 3.23 | 1.94 |
| 2.75 | 0 | 2.01 | 0.90 | 2.61 | 2.98 | 2.20 |
| 2.85 | 0 | 0.72 | 0.35 | 2.18 | 2.38 | 2.15 |
| 2.95 | 0 | 0.38 | 0.12 | 1.81 | 1.79 | 1.93 |
| 3.05 | 0 | 0.16 | 0.05 | 1.28 | 1.32 | 1.64 |
| 3.15 | 0 | 0.06 | 0.02 | 1.00 | 0.97 | 1.41 |
| 3.25 | 0 | 0.02 | 0.01 | 0.73 | 0.78 | 1.18 |
| 3.35 | 0 | 0.03 | 0.01 | 0.70 | 0.63 | 0.94 |
| 3.45 | 0 | 0.02 | 0.01 | 0.62 | 0.59 | 0.88 |
| 3.55 | 0 | 0.03 | 0.01 | 0.57 | 0.55 | 0.78 |
| 3.65 | 0 | 0.03 | 0.01 | 0.60 | 0.54 | 0.77 |
| 3.75 | 0 | 0.07 | 0.03 | 0.63 | 0.61 | 0.84 |
| 3.85 | 0 | 0.11 | 0.05 | 0.65 | 0.66 | 0.85 |
| 3.95 | 0 | 0.26 | 0.10 | 0.78 | 0.70 | 0.90 |
| 4.05 | 0 | 0.36 | 0.23 | 0.83 | 0.76 | 0.89 |
| 4.15 | 0.01 | 0.67 | 0.53 | 0.90 | 0.78 | 0.91 |
| 4.25 | 0 | 1.16 | 1.04 | 0.97 | 0.89 | 0.92 |
| 4.35 | 0.06 | 1.61 | 1.64 | 1.00 | 0.96 | 0.98 |
| 4.45 | 0.40 | 2.06 | 2.24 | 1.05 | 1.10 | 1.04 |
| 4.55 | 1.59 | 2.27 | 2.68 | 1.12 | 1.19 | 1.06 |
| 4.65 | 3.69 | 2.14 | 2.75 | 1.11 | 1.25 | 1.08 |
| 4.75 | 4.35 | 1.90 | 2.61 | 1.14 | 1.22 | 1.00 |
| 4.85 | 2.84 | 1.54 | 2.44 | 1.13 | 1.18 | 0.91 |
| 4.95 | 1.27 | 1.24 | 2.02 | 1.17 | 1.09 | 0.85 |
| 5.05 | 0.42 | 0.94 | 1.63 | 1.11 | 1.06 | 0.82 |
| 5.15 | 0.12 | 0.65 | 1.20 | 1.01 | 1.06 | 0.84 |
| 5.25 | 0.03 | 0.45 | 0.87 | 0.92 | 1.03 | 0.83 |
| 5.35 | 0.01 | 0.34 | 0.54 | 0.93 | 1.03 | 0.87 |
| 5.45 | 0.01 | 0.25 | 0.35 | 0.80 | 0.99 | 0.88 |
| 5.55 | 0 | 0.22 | 0.27 | 0.79 | 0.98 | 0.93 |
| 5.65 | 0 | 0.21 | 0.24 | 0.79 | 0.97 | 0.95 |
| 5.75 | 0.03 | 0.25 | 0.26 | 0.82 | 0.95 | 0.99 |
| 5.85 | 0.06 | 0.27 | 0.33 | 0.82 | 0.96 | 1.03 |
| 5.95 | 0.21 | 0.32 | 0.45 | 0.86 | 0.97 | 1.07 |

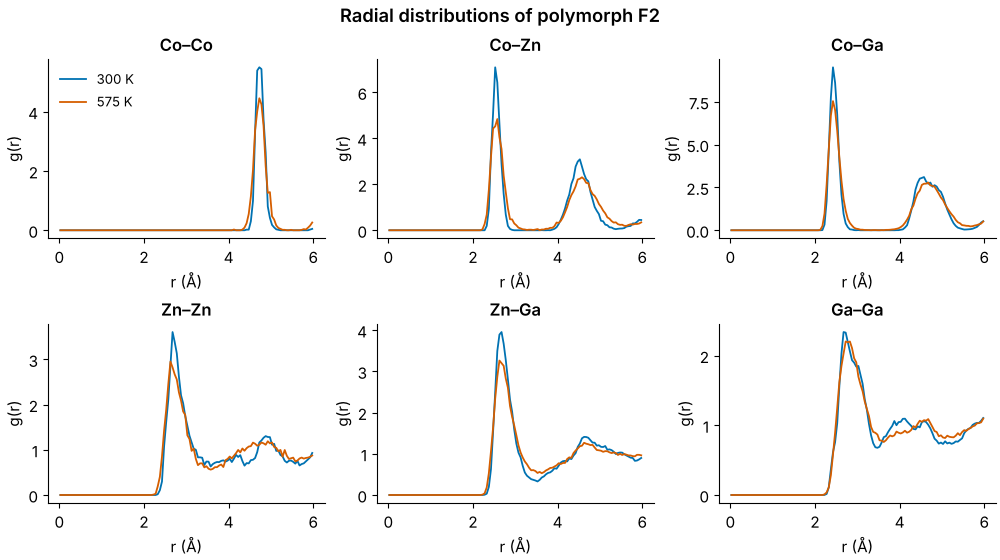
The radial distribution of each pair of elements in polymorph F2, at 300 and 575 K.

The number of neighbours is the integral of 4πr²ρ g(r) out to the minimum after the first peak, on the finer steps. A peak under 0.8 doesn't count, and a pair is left out unless g(r), smoothed, then falls to under 1 and under 0.6 of the peak within the range gathered.

| T (K) | Pair | Peak (Å) | Height | Minimum (Å) | Of the second round the first | Of the first round the second |
| --- | --- | --- | --- | --- | --- | --- |
| 300 | Co–Co | 4.73 | 5.5 | 5.35 | 2.00 | 2.00 |
| 375 | Co–Co | 4.78 | 5.1 | 5.30 | 2.00 | 2.00 |
| 450 | Co–Co | 4.78 | 4.9 | 5.35 | 2.00 | 2.00 |
| 500 | Co–Co | 4.73 | 4.9 | 5.55 | 2.00 | 2.00 |
| 575 | Co–Co | 4.73 | 4.5 | 5.65 | 2.00 | 2.00 |
| 300 | Co–Zn | 2.53 | 7.1 | 3.10 | 2.00 | 0.67 |
| 375 | Co–Zn | 2.53 | 6.3 | 3.30 | 2.00 | 0.67 |
| 450 | Co–Zn | 2.58 | 5.7 | 3.65 | 2.00 | 0.67 |
| 500 | Co–Zn | 2.58 | 5.5 | 3.55 | 2.00 | 0.67 |
| 575 | Co–Zn | 2.58 | 4.8 | 3.40 | 2.06 | 0.69 |
| 300 | Co–Ga | 2.43 | 9.5 | 3.20 | 7.00 | 0.88 |
| 375 | Co–Ga | 2.43 | 8.9 | 3.40 | 7.00 | 0.88 |
| 450 | Co–Ga | 2.43 | 8.5 | 3.70 | 7.00 | 0.88 |
| 500 | Co–Ga | 2.43 | 7.9 | 3.55 | 7.00 | 0.88 |
| 575 | Co–Ga | 2.43 | 7.5 | 3.55 | 7.01 | 0.88 |
| 300 | Zn–Zn | 2.68 | 3.6 | 3.60 | 2.95 | 2.95 |
| 375 | Zn–Zn | 2.78 | 3.0 | 3.80 | 3.30 | 3.30 |
| 450 | Zn–Zn | 2.78 | 2.7 | 3.75 | 3.15 | 3.15 |
| 500 | Zn–Zn | 2.62 | 2.9 | 3.55 | 2.78 | 2.78 |
| 575 | Zn–Zn | 2.62 | 3.0 | 3.60 | 2.67 | 2.67 |
| 300 | Zn–Ga | 2.68 | 4.0 | 3.50 | 7.36 | 2.76 |
| 375 | Zn–Ga | 2.68 | 3.8 | 3.50 | 7.33 | 2.75 |
| 450 | Zn–Ga | 2.62 | 3.5 | 3.50 | 7.33 | 2.75 |
| 500 | Zn–Ga | 2.68 | 3.4 | 3.60 | 7.58 | 2.84 |
| 575 | Zn–Ga | 2.62 | 3.3 | 3.60 | 7.61 | 2.85 |
| 300 | Ga–Ga | 2.68 | 2.3 | 3.50 | 6.85 | 6.85 |
| 375 | Ga–Ga | 2.73 | 2.3 | 3.55 | 7.04 | 7.04 |
| 450 | Ga–Ga | 2.73 | 2.3 | 3.55 | 7.04 | 7.04 |
| 500 | Ga–Ga | 2.83 | 2.2 | 3.55 | 7.00 | 7.00 |
| 575 | Ga–Ga | 2.73 | 2.2 | 3.65 | 7.55 | 7.55 |

## Vibrational spectra

Each element's spectrum is the power of the Fourier transform of its velocities, in overlapping windows of 4 ps, with the frequencies corrected for the time step. For comparison the 1152 harmonic modes of the same box were found at 0 K by finite displacements, up to 8.9 THz, and none is imaginary beyond 0.3i THz. The difference between the two is from expansion and anharmonic motion.

The spectrum of Co in 1/THz, smoothed by a Gaussian of σ = 0.15 THz, up to 10.1 THz and without the empty rows:

| THz | Harmonic | 300 K | 375 K | 450 K | 500 K | 575 K |
| --- | --- | --- | --- | --- | --- | --- |
| 0.12 | 0.005 | 0.001 | 0.001 | 0.001 | 0.001 | 0.002 |
| 0.38 | 0.001 | 0.002 | 0.002 | 0.003 | 0.004 | 0.005 |
| 0.62 | 0.005 | 0.007 | 0.007 | 0.007 | 0.009 | 0.011 |
| 0.88 | 0.011 | 0.013 | 0.013 | 0.013 | 0.014 | 0.016 |
| 1.12 | 0.012 | 0.018 | 0.019 | 0.019 | 0.020 | 0.022 |
| 1.38 | 0.017 | 0.023 | 0.025 | 0.025 | 0.024 | 0.026 |
| 1.62 | 0.025 | 0.029 | 0.028 | 0.028 | 0.025 | 0.027 |
| 1.88 | 0.030 | 0.029 | 0.027 | 0.027 | 0.025 | 0.027 |
| 2.12 | 0.023 | 0.025 | 0.026 | 0.024 | 0.025 | 0.027 |
| 2.38 | 0.019 | 0.023 | 0.025 | 0.024 | 0.025 | 0.029 |
| 2.62 | 0.016 | 0.022 | 0.025 | 0.026 | 0.029 | 0.033 |
| 2.88 | 0.018 | 0.026 | 0.030 | 0.032 | 0.036 | 0.042 |
| 3.12 | 0.025 | 0.034 | 0.038 | 0.043 | 0.045 | 0.059 |
| 3.38 | 0.032 | 0.047 | 0.053 | 0.059 | 0.066 | 0.084 |
| 3.62 | 0.050 | 0.069 | 0.080 | 0.086 | 0.101 | 0.115 |
| 3.88 | 0.095 | 0.099 | 0.114 | 0.117 | 0.136 | 0.141 |
| 4.12 | 0.131 | 0.122 | 0.136 | 0.138 | 0.146 | 0.143 |
| 4.38 | 0.118 | 0.126 | 0.132 | 0.140 | 0.135 | 0.131 |
| 4.62 | 0.116 | 0.119 | 0.115 | 0.128 | 0.123 | 0.126 |
| 4.88 | 0.095 | 0.108 | 0.104 | 0.112 | 0.115 | 0.125 |
| 5.12 | 0.082 | 0.098 | 0.098 | 0.106 | 0.114 | 0.125 |
| 5.38 | 0.067 | 0.092 | 0.099 | 0.108 | 0.118 | 0.133 |
| 5.62 | 0.070 | 0.097 | 0.108 | 0.113 | 0.127 | 0.143 |
| 5.88 | 0.082 | 0.111 | 0.122 | 0.130 | 0.137 | 0.153 |
| 6.12 | 0.126 | 0.129 | 0.136 | 0.158 | 0.155 | 0.171 |
| 6.38 | 0.168 | 0.154 | 0.162 | 0.189 | 0.190 | 0.195 |
| 6.62 | 0.130 | 0.196 | 0.219 | 0.223 | 0.230 | 0.223 |
| 6.88 | 0.189 | 0.251 | 0.270 | 0.261 | 0.255 | 0.236 |
| 7.12 | 0.291 | 0.305 | 0.303 | 0.284 | 0.262 | 0.237 |
| 7.38 | 0.359 | 0.328 | 0.314 | 0.269 | 0.254 | 0.237 |
| 7.62 | 0.391 | 0.299 | 0.283 | 0.236 | 0.234 | 0.218 |
| 7.88 | 0.350 | 0.258 | 0.244 | 0.216 | 0.213 | 0.186 |
| 8.12 | 0.244 | 0.236 | 0.207 | 0.192 | 0.179 | 0.153 |
| 8.38 | 0.199 | 0.196 | 0.150 | 0.149 | 0.127 | 0.111 |
| 8.62 | 0.196 | 0.124 | 0.095 | 0.099 | 0.079 | 0.072 |
| 8.88 | 0.173 | 0.061 | 0.056 | 0.057 | 0.051 | 0.047 |
| 9.12 | 0.034 | 0.029 | 0.031 | 0.034 | 0.035 | 0.033 |
| 9.38 | 0.001 | 0.018 | 0.019 | 0.024 | 0.024 | 0.024 |
| 9.62 | 0.000 | 0.013 | 0.013 | 0.017 | 0.018 | 0.018 |
| 9.88 | 0.000 | 0.009 | 0.010 | 0.013 | 0.014 | 0.014 |
| 10.12 | 0.000 | 0.008 | 0.008 | 0.010 | 0.011 | 0.011 |

The spectrum of Zn in 1/THz, smoothed by a Gaussian of σ = 0.15 THz, up to 10.1 THz and without the empty rows:

| THz | Harmonic | 300 K | 375 K | 450 K | 500 K | 575 K |
| --- | --- | --- | --- | --- | --- | --- |
| 0.12 | 0.006 | 0.009 | 0.013 | 0.016 | 0.019 | 0.035 |
| 0.38 | 0.013 | 0.032 | 0.035 | 0.047 | 0.048 | 0.063 |
| 0.62 | 0.055 | 0.078 | 0.082 | 0.098 | 0.092 | 0.109 |
| 0.88 | 0.106 | 0.139 | 0.144 | 0.151 | 0.144 | 0.157 |
| 1.12 | 0.137 | 0.189 | 0.195 | 0.188 | 0.191 | 0.189 |
| 1.38 | 0.172 | 0.213 | 0.215 | 0.205 | 0.212 | 0.200 |
| 1.62 | 0.195 | 0.215 | 0.212 | 0.207 | 0.209 | 0.195 |
| 1.88 | 0.206 | 0.205 | 0.203 | 0.202 | 0.200 | 0.190 |
| 2.12 | 0.201 | 0.191 | 0.192 | 0.194 | 0.192 | 0.187 |
| 2.38 | 0.183 | 0.183 | 0.184 | 0.182 | 0.187 | 0.180 |
| 2.62 | 0.165 | 0.178 | 0.181 | 0.170 | 0.186 | 0.180 |
| 2.88 | 0.171 | 0.180 | 0.178 | 0.173 | 0.183 | 0.183 |
| 3.12 | 0.193 | 0.182 | 0.171 | 0.177 | 0.176 | 0.177 |
| 3.38 | 0.177 | 0.174 | 0.166 | 0.172 | 0.172 | 0.169 |
| 3.62 | 0.184 | 0.159 | 0.164 | 0.166 | 0.166 | 0.164 |
| 3.88 | 0.196 | 0.150 | 0.159 | 0.159 | 0.156 | 0.162 |
| 4.12 | 0.168 | 0.145 | 0.151 | 0.153 | 0.151 | 0.159 |
| 4.38 | 0.135 | 0.137 | 0.144 | 0.148 | 0.147 | 0.151 |
| 4.62 | 0.145 | 0.136 | 0.142 | 0.145 | 0.141 | 0.145 |
| 4.88 | 0.174 | 0.140 | 0.141 | 0.140 | 0.138 | 0.140 |
| 5.12 | 0.176 | 0.142 | 0.139 | 0.136 | 0.136 | 0.133 |
| 5.38 | 0.159 | 0.140 | 0.137 | 0.129 | 0.130 | 0.122 |
| 5.62 | 0.126 | 0.137 | 0.128 | 0.120 | 0.119 | 0.109 |
| 5.88 | 0.098 | 0.128 | 0.113 | 0.108 | 0.103 | 0.092 |
| 6.12 | 0.077 | 0.106 | 0.095 | 0.092 | 0.083 | 0.075 |
| 6.38 | 0.116 | 0.079 | 0.073 | 0.070 | 0.062 | 0.061 |
| 6.62 | 0.120 | 0.054 | 0.052 | 0.051 | 0.047 | 0.049 |
| 6.88 | 0.041 | 0.036 | 0.038 | 0.039 | 0.038 | 0.040 |
| 7.12 | 0.020 | 0.028 | 0.030 | 0.032 | 0.033 | 0.034 |
| 7.38 | 0.015 | 0.024 | 0.026 | 0.027 | 0.027 | 0.027 |
| 7.62 | 0.021 | 0.020 | 0.021 | 0.021 | 0.022 | 0.022 |
| 7.88 | 0.022 | 0.016 | 0.015 | 0.016 | 0.017 | 0.017 |
| 8.12 | 0.010 | 0.012 | 0.011 | 0.012 | 0.013 | 0.013 |
| 8.38 | 0.006 | 0.009 | 0.008 | 0.009 | 0.010 | 0.010 |
| 8.62 | 0.004 | 0.006 | 0.006 | 0.007 | 0.007 | 0.008 |
| 8.88 | 0.003 | 0.004 | 0.005 | 0.005 | 0.006 | 0.006 |
| 9.12 | 0.001 | 0.003 | 0.003 | 0.004 | 0.004 | 0.005 |
| 9.38 | 0.000 | 0.002 | 0.002 | 0.003 | 0.004 | 0.004 |
| 9.62 | 0.000 | 0.002 | 0.002 | 0.003 | 0.003 | 0.003 |
| 9.88 | 0.000 | 0.001 | 0.002 | 0.002 | 0.002 | 0.002 |
| 10.12 | 0.000 | 0.001 | 0.001 | 0.002 | 0.002 | 0.002 |

The spectrum of Ga in 1/THz, smoothed by a Gaussian of σ = 0.15 THz, up to 10.1 THz and without the empty rows:

| THz | Harmonic | 300 K | 375 K | 450 K | 500 K | 575 K |
| --- | --- | --- | --- | --- | --- | --- |
| 0.12 | 0.006 | 0.006 | 0.009 | 0.010 | 0.012 | 0.026 |
| 0.38 | 0.009 | 0.022 | 0.025 | 0.031 | 0.035 | 0.052 |
| 0.62 | 0.036 | 0.061 | 0.063 | 0.074 | 0.079 | 0.097 |
| 0.88 | 0.077 | 0.116 | 0.116 | 0.129 | 0.127 | 0.142 |
| 1.12 | 0.119 | 0.166 | 0.166 | 0.174 | 0.167 | 0.179 |
| 1.38 | 0.162 | 0.193 | 0.196 | 0.198 | 0.191 | 0.198 |
| 1.62 | 0.189 | 0.203 | 0.204 | 0.203 | 0.199 | 0.198 |
| 1.88 | 0.204 | 0.204 | 0.204 | 0.198 | 0.200 | 0.195 |
| 2.12 | 0.211 | 0.199 | 0.204 | 0.197 | 0.198 | 0.192 |
| 2.38 | 0.194 | 0.195 | 0.199 | 0.191 | 0.189 | 0.185 |
| 2.62 | 0.163 | 0.183 | 0.185 | 0.178 | 0.180 | 0.179 |
| 2.88 | 0.154 | 0.177 | 0.176 | 0.173 | 0.178 | 0.177 |
| 3.12 | 0.180 | 0.182 | 0.175 | 0.175 | 0.178 | 0.178 |
| 3.38 | 0.175 | 0.181 | 0.178 | 0.178 | 0.180 | 0.180 |
| 3.62 | 0.174 | 0.174 | 0.180 | 0.179 | 0.182 | 0.181 |
| 3.88 | 0.185 | 0.168 | 0.176 | 0.173 | 0.177 | 0.175 |
| 4.12 | 0.172 | 0.160 | 0.168 | 0.165 | 0.167 | 0.164 |
| 4.38 | 0.139 | 0.153 | 0.160 | 0.159 | 0.156 | 0.152 |
| 4.62 | 0.153 | 0.147 | 0.150 | 0.152 | 0.146 | 0.138 |
| 4.88 | 0.168 | 0.142 | 0.139 | 0.139 | 0.135 | 0.125 |
| 5.12 | 0.169 | 0.135 | 0.127 | 0.126 | 0.123 | 0.114 |
| 5.38 | 0.158 | 0.122 | 0.116 | 0.113 | 0.112 | 0.103 |
| 5.62 | 0.138 | 0.110 | 0.101 | 0.098 | 0.098 | 0.091 |
| 5.88 | 0.110 | 0.096 | 0.088 | 0.084 | 0.083 | 0.080 |
| 6.12 | 0.076 | 0.078 | 0.073 | 0.071 | 0.070 | 0.070 |
| 6.38 | 0.089 | 0.059 | 0.057 | 0.059 | 0.060 | 0.062 |
| 6.62 | 0.071 | 0.048 | 0.048 | 0.050 | 0.052 | 0.054 |
| 6.88 | 0.038 | 0.041 | 0.042 | 0.044 | 0.045 | 0.047 |
| 7.12 | 0.034 | 0.037 | 0.039 | 0.041 | 0.042 | 0.042 |
| 7.38 | 0.029 | 0.035 | 0.040 | 0.040 | 0.041 | 0.039 |
| 7.62 | 0.038 | 0.038 | 0.041 | 0.040 | 0.040 | 0.035 |
| 7.88 | 0.054 | 0.041 | 0.038 | 0.037 | 0.036 | 0.031 |
| 8.12 | 0.045 | 0.039 | 0.032 | 0.030 | 0.029 | 0.025 |
| 8.38 | 0.034 | 0.030 | 0.023 | 0.023 | 0.021 | 0.019 |
| 8.62 | 0.023 | 0.019 | 0.015 | 0.016 | 0.014 | 0.013 |
| 8.88 | 0.018 | 0.010 | 0.009 | 0.010 | 0.009 | 0.009 |
| 9.12 | 0.004 | 0.005 | 0.006 | 0.006 | 0.007 | 0.007 |
| 9.38 | 0.000 | 0.004 | 0.004 | 0.005 | 0.005 | 0.005 |
| 9.62 | 0.000 | 0.003 | 0.003 | 0.004 | 0.004 | 0.004 |
| 9.88 | 0.000 | 0.002 | 0.002 | 0.003 | 0.003 | 0.003 |
| 10.12 | 0.000 | 0.002 | 0.002 | 0.002 | 0.003 | 0.003 |

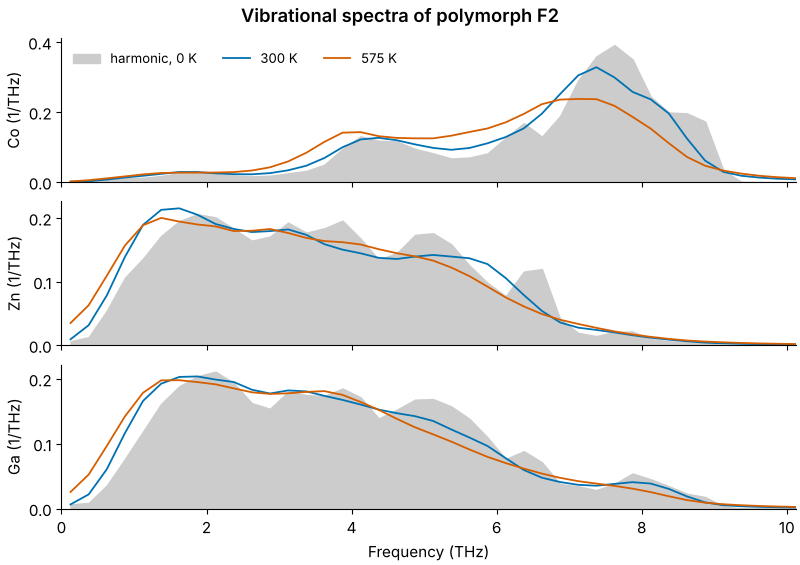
Each element's vibrational spectrum in polymorph F2, from its velocities at 300 and 575 K, over the harmonic spectrum of the same box at 0 K (grey). Each curve has an area of 1.

Each element's mean frequency is the first moment of its spectrum before smoothing, from 0.2 THz to a quarter above the highest harmonic mode. Broad tails count in it, so it can rise while the peaks fall. The table has it in THz, with the error from the scatter between parts of the run, and its change from the harmonic one.

| Element | Harmonic | 300 K | 375 K | 450 K | 500 K | 575 K |
| --- | --- | --- | --- | --- | --- | --- |
| Co | 6.61 | 6.40 ± 0.03 (−3.1%) | 6.29 ± 0.01 (−4.8%) | 6.23 ± 0.03 (−5.8%) | 6.14 ± 0.04 (−7.1%) | 6.00 ± 0.03 (−9.2%) |
| Zn | 3.64 | 3.48 ± 0.04 (−4.4%) | 3.45 ± 0.02 (−5.1%) | 3.43 ± 0.01 (−5.6%) | 3.41 ± 0.01 (−6.1%) | 3.39 ± 0.02 (−6.8%) |
| Ga | 3.84 | 3.63 ± 0.02 (−5.6%) | 3.59 ± 0.01 (−6.6%) | 3.57 ± 0.01 (−7.0%) | 3.57 ± 0.02 (−7.1%) | 3.49 ± 0.02 (−9.3%) |
